# Absorption with the atoms in motion: Na13Li5Cu4Ag2Cl24, polymorph F3

The nominal charges in Na13Li5Cu4Ag2Cl24 are Na +1, Li +1, Cu +1, Ag +1 and Cl -1.

## Absorption with the atoms in motion, of Na13Li5Cu4Ag2Cl24 in polymorph F3

Structure: F3-3 (P1), 48 atoms, which stands for 95% of the polymorph's weight at 300 K; these results are for that ordering alone

Displacing a supercell's atoms lets light drive transitions that the static crystal forbids, by momentum or by symmetry, and it shifts and smears the allowed ones. So the independent-particle spectrum of the main supercell of 96 atoms, from the calculation of the gap against temperature, is compared at rest and as displaced for 300 K. Each is VASP's, in r²SCAN+rVV10 at the held density, on a 3×3×3 mesh of 14 distinct wave vectors, with Gaussians of 0.1 eV. It is used up to 6.33 eV, within which the empty bands cover every transition. The density comes from one wave vector and the mesh need not have the crystal's symmetry, so directions that should be alike can differ a little.

### At rest

The least gap on the mesh is 2.3281 eV. VASP printed these diagonal components:

```
  frequency dependent IMAGINARY DIELECTRIC FUNCTION (independent particle, no local field effects) density-density
     E(ev)      X         Y         Z
    1.500000    0.000000    0.000000    0.000000
    1.600000    0.000000    0.000000    0.000000
    1.700000    0.000000    0.000000    0.000000
    1.800000    0.000000    0.000000    0.000000
    1.900000    0.000000    0.000000    0.000000
    2.000000    0.000000    0.000000    0.000000
    2.100000    0.000001    0.000004    0.000001
    2.200000    0.000083    0.000251    0.000065
    2.300000    0.000819    0.002280    0.000593
    2.400000    0.001851    0.003658    0.001108
    2.500000    0.006593    0.014584    0.006535
    2.600000    0.017982    0.035442    0.018962
    2.700000    0.029772    0.031055    0.023466
    2.800000    0.055874    0.045039    0.042074
    2.900000    0.080911    0.077595    0.069468
    3.000000    0.110709    0.129171    0.120830
    3.100000    0.125710    0.144474    0.141300
    3.200000    0.162751    0.171391    0.195312
    3.300000    0.212567    0.234289    0.288822
    3.400000    0.199012    0.228935    0.329818
    3.500000    0.275585    0.228817    0.337998
    3.600000    0.320503    0.195287    0.287011
    3.700000    0.305978    0.188346    0.239782
    3.800000    0.312558    0.201113    0.238720
    3.900000    0.300369    0.206464    0.253542
    4.000000    0.294066    0.242334    0.248252
    4.100000    0.322274    0.314961    0.256333
    4.200000    0.352132    0.338085    0.285644
    4.300000    0.350229    0.291466    0.310589
    4.400000    0.345047    0.331949    0.368150
    4.500000    0.419823    0.466763    0.509629
    4.600000    0.516814    0.492384    0.584097
    4.700000    0.680432    0.566542    0.661190
    4.800000    0.614731    0.597417    0.614996
    4.900000    0.482664    0.550806    0.543032
    5.000000    0.481456    0.572723    0.582582
    5.100000    0.570761    0.667337    0.673487
    5.200000    0.678317    0.773978    0.726465
    5.300000    0.676779    0.744285    0.706100
    5.400000    0.694427    0.760077    0.737554
    5.500000    0.926216    0.886634    0.902809
    5.600000    1.134327    1.020341    1.109431
    5.700000    1.190733    1.065887    1.116473
    5.800000    1.217055    1.113195    1.086546
    5.900000    1.235456    1.140510    1.140527
    6.000000    1.333288    1.236867    1.322027
    6.100000    1.300527    1.356048    1.376128
    6.200000    1.302718    1.470113    1.350464
    6.300000    1.358825    1.551107    1.389605
```

### At 300 K, pattern 1, forward

The least gap on the mesh is 2.2465 eV. VASP printed these diagonal components:

```
  frequency dependent IMAGINARY DIELECTRIC FUNCTION (independent particle, no local field effects) density-density
     E(ev)      X         Y         Z
    1.500000    0.000000    0.000000    0.000000
    1.600000    0.000000    0.000000    0.000000
    1.700000    0.000000    0.000000    0.000000
    1.800000    0.000000    0.000000    0.000000
    1.900000    0.000000    0.000000    0.000000
    2.000000    0.000001    0.000000    0.000000
    2.100000    0.000062    0.000027    0.000014
    2.200000    0.000601    0.000326    0.000231
    2.300000    0.001483    0.001339    0.001508
    2.400000    0.010614    0.005325    0.014746
    2.500000    0.030959    0.013636    0.044526
    2.600000    0.036715    0.027131    0.056760
    2.700000    0.062609    0.047653    0.109844
    2.800000    0.068925    0.053807    0.131786
    2.900000    0.089837    0.101800    0.174172
    3.000000    0.101105    0.124895    0.204362
    3.100000    0.101866    0.147121    0.229499
    3.200000    0.149998    0.234717    0.314147
    3.300000    0.211089    0.262318    0.390116
    3.400000    0.237287    0.252320    0.317214
    3.500000    0.247619    0.270151    0.204839
    3.600000    0.351608    0.316876    0.203856
    3.700000    0.446045    0.363318    0.253498
    3.800000    0.388419    0.326227    0.266838
    3.900000    0.350611    0.304482    0.277306
    4.000000    0.354833    0.335560    0.300763
    4.100000    0.334395    0.348777    0.279880
    4.200000    0.319569    0.336503    0.283597
    4.300000    0.321646    0.343882    0.301286
    4.400000    0.364794    0.378505    0.341069
    4.500000    0.422871    0.435457    0.457585
    4.600000    0.461960    0.441324    0.614826
    4.700000    0.442004    0.430549    0.633668
    4.800000    0.474010    0.484854    0.620599
    4.900000    0.522552    0.573263    0.644421
    5.000000    0.545416    0.613915    0.634668
    5.100000    0.609884    0.690632    0.660870
    5.200000    0.739199    0.782842    0.744688
    5.300000    0.795598    0.810148    0.873951
    5.400000    0.900916    0.854953    0.951738
    5.500000    1.022074    1.004961    1.003228
    5.600000    1.078325    1.060087    1.094533
    5.700000    1.169964    1.043981    1.117749
    5.800000    1.208709    1.170705    1.153819
    5.900000    1.217491    1.351330    1.269659
    6.000000    1.259508    1.444090    1.341217
    6.100000    1.314652    1.493928    1.374074
    6.200000    1.374010    1.562524    1.387043
    6.300000    1.447799    1.629261    1.388766
```

### At 300 K, pattern 1, reversed

The least gap on the mesh is 2.0475 eV. VASP printed these diagonal components:

```
  frequency dependent IMAGINARY DIELECTRIC FUNCTION (independent particle, no local field effects) density-density
     E(ev)      X         Y         Z
    1.500000    0.000000    0.000000    0.000000
    1.600000    0.000000    0.000000    0.000000
    1.700000    0.000000    0.000000    0.000000
    1.800000    0.000001    0.000005    0.000002
    1.900000    0.000038    0.000275    0.000126
    2.000000    0.000285    0.002016    0.000926
    2.100000    0.000680    0.002731    0.001201
    2.200000    0.005585    0.011142    0.004548
    2.300000    0.015750    0.030098    0.012239
    2.400000    0.022104    0.032822    0.010180
    2.500000    0.052442    0.048104    0.013356
    2.600000    0.065531    0.076743    0.018007
    2.700000    0.081601    0.106476    0.032826
    2.800000    0.114903    0.135004    0.062658
    2.900000    0.125225    0.125183    0.086287
    3.000000    0.149946    0.144923    0.148108
    3.100000    0.181454    0.150955    0.232777
    3.200000    0.226102    0.188594    0.294522
    3.300000    0.239836    0.190285    0.346976
    3.400000    0.256634    0.186991    0.343679
    3.500000    0.241640    0.197914    0.282854
    3.600000    0.257719    0.218341    0.263368
    3.700000    0.280981    0.217711    0.268462
    3.800000    0.324418    0.243971    0.329149
    3.900000    0.342574    0.295148    0.349204
    4.000000    0.335409    0.308045    0.350032
    4.100000    0.346919    0.325148    0.382359
    4.200000    0.382356    0.353601    0.415936
    4.300000    0.421653    0.381891    0.411828
    4.400000    0.513089    0.389937    0.461019
    4.500000    0.551195    0.384550    0.493453
    4.600000    0.574543    0.411181    0.519601
    4.700000    0.551065    0.457456    0.516736
    4.800000    0.533909    0.530998    0.500272
    4.900000    0.548837    0.606618    0.546265
    5.000000    0.618323    0.702557    0.649545
    5.100000    0.687670    0.730293    0.709493
    5.200000    0.744070    0.764669    0.755374
    5.300000    0.857217    0.900909    0.863030
    5.400000    1.008980    1.029068    0.942463
    5.500000    1.124003    1.022205    0.964203
    5.600000    1.179034    1.027425    1.022195
    5.700000    1.209086    1.103617    1.086332
    5.800000    1.200854    1.155302    1.121328
    5.900000    1.172267    1.209203    1.164730
    6.000000    1.234230    1.329961    1.226702
    6.100000    1.286343    1.396360    1.312665
    6.200000    1.318823    1.399957    1.388915
    6.300000    1.362068    1.383613    1.352984
```

### At 300 K, pattern 2, forward

The least gap on the mesh is 2.1890 eV. VASP printed these diagonal components:

```
  frequency dependent IMAGINARY DIELECTRIC FUNCTION (independent particle, no local field effects) density-density
     E(ev)      X         Y         Z
    1.500000    0.000000    0.000000    0.000000
    1.600000    0.000000    0.000000    0.000000
    1.700000    0.000000    0.000000    0.000000
    1.800000    0.000000    0.000000    0.000000
    1.900000    0.000000    0.000000    0.000000
    2.000000    0.000008    0.000012    0.000015
    2.100000    0.000188    0.000280    0.000315
    2.200000    0.000962    0.001284    0.001266
    2.300000    0.003123    0.004261    0.004319
    2.400000    0.012226    0.017093    0.014788
    2.500000    0.028261    0.033346    0.026768
    2.600000    0.043623    0.045582    0.036563
    2.700000    0.057281    0.049232    0.043067
    2.800000    0.072838    0.058497    0.059556
    2.900000    0.109501    0.099375    0.104809
    3.000000    0.130364    0.148133    0.193745
    3.100000    0.129309    0.163787    0.227854
    3.200000    0.153413    0.172798    0.255614
    3.300000    0.177865    0.157753    0.279230
    3.400000    0.191884    0.147559    0.258507
    3.500000    0.226465    0.170619    0.299784
    3.600000    0.215915    0.172741    0.295601
    3.700000    0.223052    0.174856    0.251723
    3.800000    0.253126    0.253195    0.240811
    3.900000    0.292777    0.346775    0.261473
    4.000000    0.325202    0.363146    0.296579
    4.100000    0.329146    0.331074    0.332714
    4.200000    0.349573    0.317535    0.368021
    4.300000    0.383915    0.336779    0.398202
    4.400000    0.418883    0.387698    0.413980
    4.500000    0.478535    0.452824    0.451254
    4.600000    0.530031    0.466500    0.503177
    4.700000    0.559183    0.484974    0.562913
    4.800000    0.536327    0.539651    0.573854
    4.900000    0.499567    0.640578    0.562186
    5.000000    0.530615    0.666849    0.566466
    5.100000    0.613709    0.710176    0.703144
    5.200000    0.687459    0.805759    0.772474
    5.300000    0.768097    0.897204    0.828948
    5.400000    0.883066    0.981415    0.928064
    5.500000    0.958388    0.933814    0.969954
    5.600000    1.058752    0.945952    1.036471
    5.700000    1.122967    0.983883    1.091510
    5.800000    1.116927    1.100996    1.134229
    5.900000    1.174007    1.229824    1.169767
    6.000000    1.324874    1.275434    1.240276
    6.100000    1.411562    1.276874    1.273806
    6.200000    1.437340    1.321377    1.335104
    6.300000    1.422046    1.380522    1.347519
```

### At 300 K, pattern 2, reversed

The least gap on the mesh is 2.2494 eV. VASP printed these diagonal components:

```
  frequency dependent IMAGINARY DIELECTRIC FUNCTION (independent particle, no local field effects) density-density
     E(ev)      X         Y         Z
    1.500000    0.000000    0.000000    0.000000
    1.600000    0.000000    0.000000    0.000000
    1.700000    0.000000    0.000000    0.000000
    1.800000    0.000000    0.000000    0.000000
    1.900000    0.000000    0.000000    0.000000
    2.000000    0.000000    0.000001    0.000001
    2.100000    0.000027    0.000068    0.000111
    2.200000    0.000349    0.000910    0.001245
    2.300000    0.001245    0.003560    0.002728
    2.400000    0.004994    0.010256    0.008098
    2.500000    0.017835    0.026343    0.023457
    2.600000    0.029758    0.046109    0.028802
    2.700000    0.038624    0.071969    0.043870
    2.800000    0.068154    0.098223    0.067499
    2.900000    0.099924    0.130363    0.097311
    3.000000    0.131470    0.174889    0.134508
    3.100000    0.204851    0.174345    0.137659
    3.200000    0.233708    0.181373    0.159572
    3.300000    0.278814    0.216438    0.205461
    3.400000    0.317117    0.229044    0.248943
    3.500000    0.323874    0.231263    0.273621
    3.600000    0.307809    0.237357    0.241913
    3.700000    0.302517    0.225671    0.209631
    3.800000    0.306592    0.239694    0.228666
    3.900000    0.315384    0.258418    0.274926
    4.000000    0.338412    0.255319    0.298538
    4.100000    0.350968    0.279066    0.348697
    4.200000    0.330591    0.294086    0.361245
    4.300000    0.338566    0.290465    0.339825
    4.400000    0.378773    0.315510    0.350222
    4.500000    0.407909    0.429992    0.402150
    4.600000    0.539311    0.545245    0.567292
    4.700000    0.627652    0.541798    0.687936
    4.800000    0.638563    0.574202    0.682612
    4.900000    0.649828    0.670151    0.672149
    5.000000    0.675388    0.767962    0.696444
    5.100000    0.777179    0.810955    0.799403
    5.200000    0.839859    0.877413    0.905755
    5.300000    0.890219    0.935913    0.968819
    5.400000    0.949554    0.990220    0.997411
    5.500000    1.018731    1.005610    1.024047
    5.600000    1.087020    1.048644    1.089402
    5.700000    1.138793    1.177009    1.145564
    5.800000    1.188904    1.252266    1.232768
    5.900000    1.220062    1.315466    1.312258
    6.000000    1.242972    1.335025    1.316885
    6.100000    1.310731    1.351555    1.356637
    6.200000    1.354146    1.353843    1.391279
    6.300000    1.374151    1.380875    1.380683
```

### The onset and the weight

VASP's data file has the same curves more finely. Averaged over the three directions, over steps of 0.02 eV, and over each pair of arrangements, they are:

```
E (eV), at rest, pattern 1, pattern 2
1.90 0.0000 0.0001 0.0000
1.92 0.0000 0.0001 0.0000
1.94 0.0000 0.0002 0.0000
1.96 0.0000 0.0003 0.0000
1.98 0.0000 0.0004 0.0000
2.00 0.0000 0.0005 0.0000
2.02 0.0000 0.0006 0.0000
2.04 0.0000 0.0007 0.0000
2.06 0.0000 0.0007 0.0000
2.08 0.0000 0.0007 0.0001
2.10 0.0000 0.0008 0.0002
2.12 0.0000 0.0009 0.0003
2.14 0.0000 0.0012 0.0004
2.16 0.0000 0.0018 0.0006
2.18 0.0000 0.0026 0.0008
2.20 0.0001 0.0037 0.0010
2.22 0.0003 0.0052 0.0013
2.24 0.0004 0.0066 0.0016
2.26 0.0006 0.0081 0.0020
2.28 0.0009 0.0094 0.0025
2.30 0.0012 0.0104 0.0032
2.32 0.0015 0.0111 0.0041
2.34 0.0018 0.0117 0.0054
2.36 0.0019 0.0126 0.0070
2.38 0.0020 0.0139 0.0089
2.40 0.0022 0.0160 0.0113
2.42 0.0026 0.0189 0.0139
2.44 0.0033 0.0225 0.0169
2.46 0.0045 0.0264 0.0199
2.48 0.0065 0.0303 0.0230
2.50 0.0093 0.0338 0.0260
2.52 0.0126 0.0368 0.0288
2.54 0.0162 0.0393 0.0315
2.56 0.0195 0.0415 0.0339
2.58 0.0222 0.0440 0.0363
2.60 0.0241 0.0469 0.0384
2.62 0.0250 0.0505 0.0405
2.64 0.0255 0.0551 0.0427
2.66 0.0258 0.0607 0.0451
2.68 0.0266 0.0669 0.0478
2.70 0.0282 0.0735 0.0507
2.72 0.0306 0.0798 0.0539
2.74 0.0339 0.0852 0.0575
2.76 0.0379 0.0894 0.0615
2.78 0.0426 0.0924 0.0658
2.80 0.0477 0.0945 0.0708
2.82 0.0530 0.0966 0.0766
2.84 0.0585 0.0995 0.0831
2.86 0.0642 0.1039 0.0904
2.88 0.0699 0.1099 0.0984
2.90 0.0760 0.1171 0.1069
2.92 0.0830 0.1248 0.1159
2.94 0.0912 0.1319 0.1252
2.96 0.1005 0.1378 0.1346
2.98 0.1105 0.1422 0.1437
3.00 0.1201 0.1455 0.1521
3.02 0.1281 0.1485 0.1592
3.04 0.1336 0.1522 0.1646
3.06 0.1363 0.1573 0.1684
3.08 0.1370 0.1646 0.1709
3.10 0.1372 0.1741 0.1730
3.12 0.1388 0.1854 0.1752
3.14 0.1430 0.1979 0.1781
3.16 0.1508 0.2108 0.1821
3.18 0.1622 0.2232 0.1870
3.20 0.1766 0.2346 0.1928
3.22 0.1928 0.2447 0.1988
3.24 0.2092 0.2535 0.2048
3.26 0.2243 0.2612 0.2103
3.28 0.2366 0.2679 0.2152
3.30 0.2450 0.2733 0.2192
3.32 0.2494 0.2769 0.2224
3.34 0.2507 0.2781 0.2250
3.36 0.2505 0.2764 0.2272
3.38 0.2507 0.2721 0.2294
3.40 0.2527 0.2656 0.2322
3.42 0.2572 0.2582 0.2359
3.44 0.2635 0.2510 0.2404
3.46 0.2704 0.2453 0.2454
3.48 0.2765 0.2418 0.2503
3.50 0.2806 0.2410 0.2542
3.52 0.2822 0.2428 0.2563
3.54 0.2813 0.2469 0.2563
3.56 0.2781 0.2529 0.2541
3.58 0.2734 0.2603 0.2501
3.60 0.2676 0.2687 0.2452
3.62 0.2614 0.2773 0.2402
3.64 0.2555 0.2857 0.2359
3.66 0.2504 0.2934 0.2329
3.68 0.2468 0.2999 0.2313
3.70 0.2448 0.3049 0.2313
3.72 0.2444 0.3085 0.2329
3.74 0.2453 0.3108 0.2359
3.76 0.2469 0.3121 0.2405
3.78 0.2489 0.3127 0.2465
3.80 0.2508 0.3132 0.2537
3.82 0.2522 0.3137 0.2618
3.84 0.2532 0.3145 0.2702
3.86 0.2536 0.3159 0.2782
3.88 0.2536 0.3177 0.2854
3.90 0.2535 0.3199 0.2916
3.92 0.2534 0.3224 0.2968
3.94 0.2537 0.3251 0.3013
3.96 0.2550 0.3275 0.3053
3.98 0.2576 0.3294 0.3091
4.00 0.2616 0.3307 0.3129
4.02 0.2672 0.3316 0.3165
4.04 0.2740 0.3322 0.3200
4.06 0.2817 0.3329 0.3232
4.08 0.2898 0.3343 0.3260
4.10 0.2978 0.3363 0.3286
4.12 0.3053 0.3389 0.3308
4.14 0.3119 0.3418 0.3328
4.16 0.3175 0.3445 0.3344
4.18 0.3220 0.3468 0.3357
4.20 0.3252 0.3486 0.3368
4.22 0.3269 0.3502 0.3380
4.24 0.3267 0.3521 0.3393
4.26 0.3247 0.3547 0.3413
4.28 0.3213 0.3585 0.3441
4.30 0.3175 0.3638 0.3480
4.32 0.3148 0.3705 0.3528
4.34 0.3153 0.3787 0.3583
4.36 0.3205 0.3880 0.3642
4.38 0.3316 0.3979 0.3706
4.40 0.3487 0.4081 0.3776
4.42 0.3707 0.4180 0.3857
4.44 0.3956 0.4278 0.3954
4.46 0.4211 0.4374 0.4072
4.48 0.4448 0.4473 0.4212
4.50 0.4651 0.4576 0.4372
4.52 0.4815 0.4682 0.4547
4.54 0.4944 0.4789 0.4730
4.56 0.5056 0.4889 0.4913
4.58 0.5172 0.4974 0.5089
4.60 0.5313 0.5037 0.5251
4.62 0.5491 0.5076 0.5397
4.64 0.5706 0.5090 0.5522
4.66 0.5940 0.5084 0.5626
4.68 0.6168 0.5069 0.5709
4.70 0.6356 0.5053 0.5773
4.72 0.6473 0.5049 0.5818
4.74 0.6499 0.5063 0.5848
4.76 0.6433 0.5101 0.5869
4.78 0.6287 0.5162 0.5887
4.80 0.6089 0.5242 0.5909
4.82 0.5871 0.5333 0.5942
4.84 0.5660 0.5431 0.5986
4.86 0.5480 0.5532 0.6039
4.88 0.5344 0.5633 0.6098
4.90 0.5258 0.5737 0.6157
4.92 0.5223 0.5843 0.6216
4.94 0.5233 0.5953 0.6274
4.96 0.5280 0.6062 0.6337
4.98 0.5356 0.6170 0.6412
5.00 0.5458 0.6274 0.6508
5.02 0.5583 0.6374 0.6631
5.04 0.5737 0.6474 0.6784
5.06 0.5922 0.6578 0.6963
5.08 0.6136 0.6691 0.7158
5.10 0.6372 0.6816 0.7357
5.12 0.6614 0.6952 0.7547
5.14 0.6841 0.7096 0.7722
5.16 0.7033 0.7246 0.7877
5.18 0.7175 0.7397 0.8017
5.20 0.7259 0.7552 0.8148
5.22 0.7286 0.7714 0.8274
5.24 0.7266 0.7890 0.8400
5.26 0.7215 0.8081 0.8531
5.28 0.7151 0.8287 0.8669
5.30 0.7092 0.8501 0.8816
5.32 0.7052 0.8717 0.8971
5.34 0.7045 0.8926 0.9129
5.36 0.7079 0.9123 0.9285
5.38 0.7165 0.9307 0.9427
5.40 0.7311 0.9480 0.9548
5.42 0.7527 0.9645 0.9643
5.44 0.7815 0.9804 0.9712
5.46 0.8176 0.9956 0.9762
5.48 0.8595 1.0100 0.9804
5.50 0.9053 1.0234 0.9852
5.52 0.9519 1.0356 0.9918
5.54 0.9960 1.0469 1.0012
5.56 1.0346 1.0574 1.0134
5.58 1.0654 1.0673 1.0282
5.60 1.0875 1.0769 1.0444
5.62 1.1017 1.0862 1.0606
5.64 1.1100 1.0952 1.0756
5.66 1.1150 1.1040 1.0886
5.68 1.1193 1.1128 1.0999
5.70 1.1244 1.1218 1.1100
5.72 1.1304 1.1310 1.1200
5.74 1.1360 1.1404 1.1309
5.76 1.1398 1.1497 1.1432
5.78 1.1406 1.1590 1.1567
5.80 1.1389 1.1685 1.1710
5.82 1.1365 1.1785 1.1854
5.84 1.1365 1.1895 1.1994
5.86 1.1416 1.2019 1.2126
5.88 1.1536 1.2158 1.2250
5.90 1.1725 1.2308 1.2369
5.92 1.1968 1.2466 1.2482
5.94 1.2238 1.2624 1.2591
5.96 1.2510 1.2778 1.2696
5.98 1.2759 1.2923 1.2797
6.00 1.2971 1.3059 1.2892
6.02 1.3138 1.3186 1.2982
6.04 1.3261 1.3305 1.3068
6.06 1.3345 1.3419 1.3150
6.08 1.3401 1.3527 1.3227
6.10 1.3442 1.3630 1.3302
6.12 1.3478 1.3726 1.3374
6.14 1.3521 1.3817 1.3446
6.16 1.3576 1.3901 1.3518
6.18 1.3650 1.3979 1.3588
6.20 1.3746 1.4052 1.3655
6.22 1.3860 1.4117 1.3713
6.24 1.3987 1.4172 1.3760
6.26 1.4115 1.4217 1.3792
6.28 1.4232 1.4250 1.3807
6.30 1.4330 1.4274 1.3809
```

Each is summed from zero, a row standing for 0.01 eV on either side, and the table gives the photon energy by which the area reaches each value. Areas are used since the mesh leaves spikes in the curve itself.

| Area under ε₂ from zero (eV) | Reached at rest by (eV) | At 300 K, pattern 1 (eV) | At 300 K, pattern 2 (eV) | Shift (meV) |
| --- | --- | --- | --- | --- |
| 0.01 | 2.826 | 2.626 | 2.692 | −167 ± 33 |
| 0.03 | 3.043 | 2.868 | 2.942 | −138 ± 37 |
| 0.1 | 3.403 | 3.268 | 3.330 | −104 ± 31 |
| 0.3 | 4.157 | 3.969 | 4.091 | −127 ± 61 |
| 1 | 5.438 | 5.327 | 5.340 | −104 ± 6 |

The area in each window, in eV, shows how the motion changes the absorption there.

| Window (eV) | At rest | At 300 K |
| --- | --- | --- |
| 2.0 to 2.5 | 0.0007 | 0.0037 ± 0.0010 |
| 2.5 to 3.0 | 0.0238 | 0.0388 ± 0.0034 |
| 3.0 to 3.5 | 0.1015 | 0.1082 ± 0.0060 |
| 3.5 to 4.0 | 0.1287 | 0.1399 ± 0.0094 |
| 4.0 to 4.5 | 0.1647 | 0.1804 ± 0.0043 |
| 4.5 to 5.0 | 0.2810 | 0.2753 ± 0.0103 |
| 5.0 to 5.5 | 0.3514 | 0.4133 ± 0.0074 |
| 5.5 to 6.0 | 0.5636 | 0.5730 ± 0.0032 |

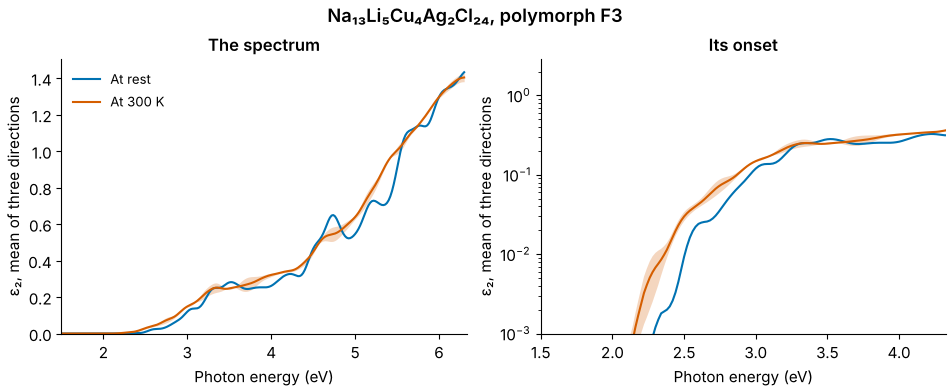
The imaginary part of the permittivity in a supercell of 96 atoms, at rest and displaced as at 300 K, on a linear and a logarithmic scale. The shading spans the two pairs of arrangements. Both curves have the same Gaussian smearing of 0.1 eV.

### Limits

The mesh's least gap at rest is 2.33 eV, against 2.33 eV at the wave vectors where the gap's shift is followed. A mesh this coarse can leave false peaks in either curve, and no finer one was tried.

The smallest areas can follow the smearing's tail and each arrangement's outermost levels, whose least gaps on the mesh are 2.25, 2.05, 2.19 and 2.25 eV. Those depend on the supercell's size, so these shifts aren't the gap's.

Electrons and holes don't interact, the gap is that of r²SCAN+rVV10, and spin–orbit coupling, thermal expansion and polar waves longer than the supercell are left out.

The bars are half the difference between two pairs of arrangements, and at least one in the last digit. They cover sampling alone, and two pairs can agree by chance.

The displacements are those of PET-MAD's harmonic phonons, and DFT's restoring work on them is 1.29 times the harmonic one.

### Wall time and hardware

VASP, r²SCAN+rVV10, self-consistent density and optical spectrum of a supercell of 96 atoms: a median of 58 min of wall time each (54 to 59 over 5 runs, to the nearest minute), on 60 virtual x86-64 CPUs of shared hosts, with one rank on each or on every other one
